# The vibrations of YMnCNO3

The nominal charges in YMnCNO3 are Y +3, Mn +2, C +4, N -3 and O -2. These are the harmonic vibrations of its low states, in a learned interatomic potential.

## S1, at 0.0 meV/atom

Harmonic phonons, in a supercell of 84 atoms: the mean frequency is 13.99 THz and the highest 63.53 THz.
This small supercell only interpolates most wave vectors, so imaginary modes in it are weak evidence of instability. They came out at q = (0, 0.5, 0.5), 0.81i THz.
On the mesh, 0.2% of the modes came out below 0.3i THz. Imaginary modes count as real in what follows.
The zero-point energy is 86.8 meV/atom. The vibrational free energy is 58.0 meV/atom at 300 K and -144.7 at 900 K, with entropies of 2.36 and 5.11 k per atom.

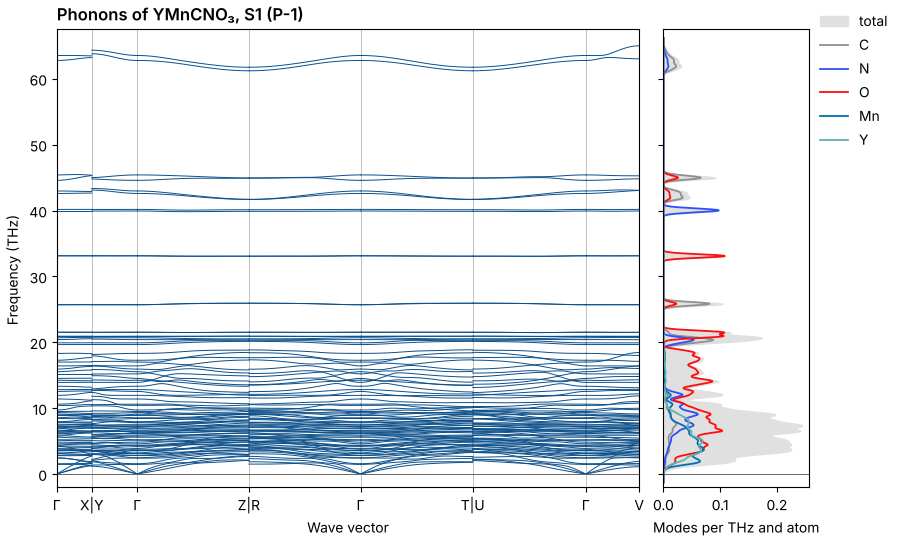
The phonon dispersion of S1, the lowest state, and its density of states by element, from finite displacements in a supercell of 672 atoms in the learned potential, with no splitting of longitudinal and transverse optical modes at Γ. No branch is imaginary. The search's smaller supercell had given 0.81i THz at q = (0, 0.5, 0.5), which this one doesn't bear out. The top tenth of the frequency range, which ends near 64.9 THz, is 71% C and 28% N by kinetic energy, and the lowest 15% of the modes are 39% Mn, 29% Y and 25% O.

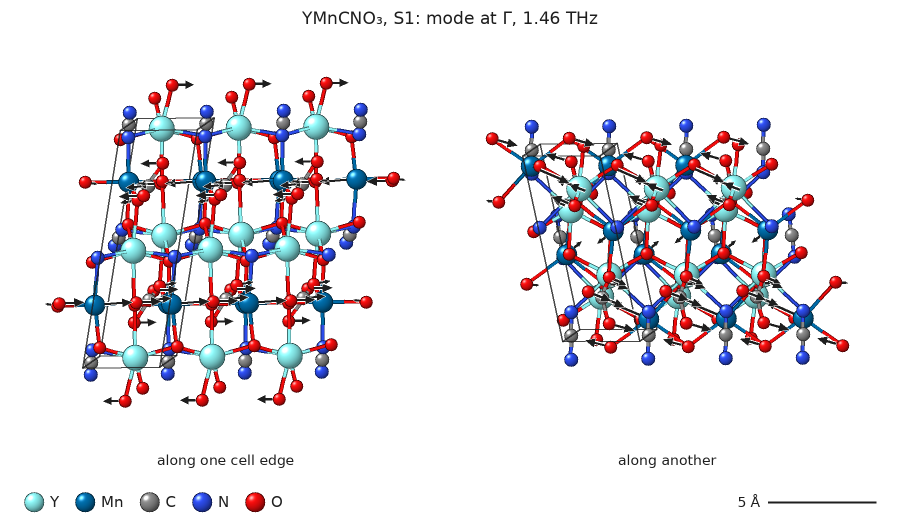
The lowest optical mode at Γ, in S1: 1.46 THz (49 cm⁻¹). By kinetic energy it is 76% Mn and 19% O. The arrows give the atoms' displacements, much enlarged and seen along two edges of the cell. Those under 15% of the largest are left out.

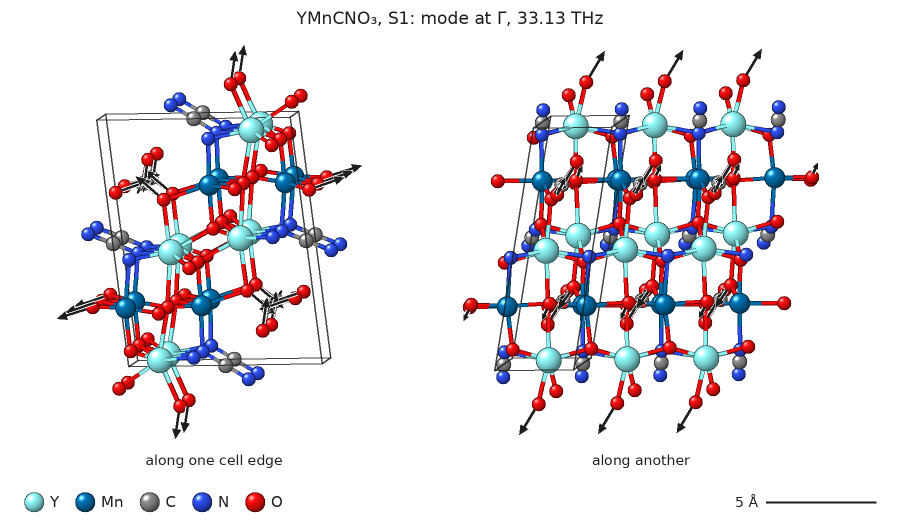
The mode at Γ in which O carries most of the motion, in S1: 33.13 THz (1105 cm⁻¹). By kinetic energy it is 99% O. The arrows give the atoms' displacements, much enlarged and seen along two edges of the cell. Those under 15% of the largest are left out.

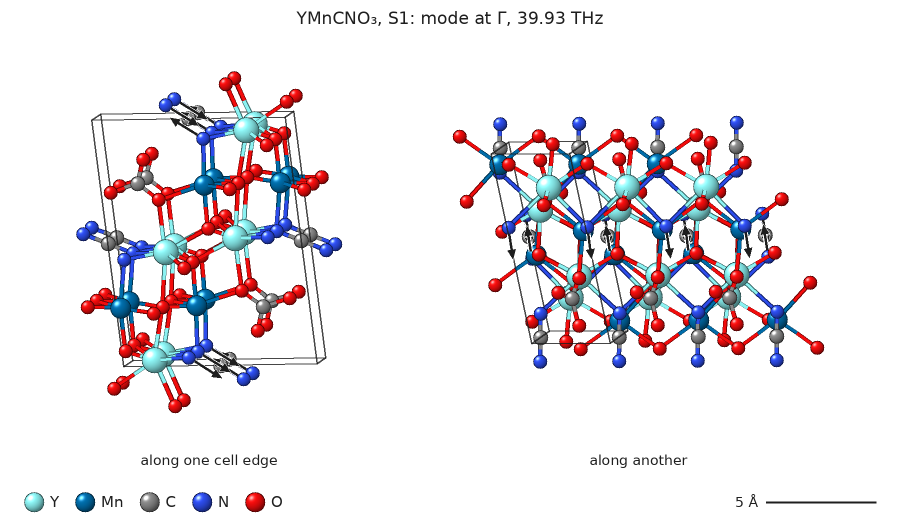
The mode at Γ in which N carries most of the motion, in S1: 39.93 THz (1332 cm⁻¹). By kinetic energy it is 100% N. The arrows give the atoms' displacements, much enlarged and seen along two edges of the cell. Those under 15% of the largest are left out.

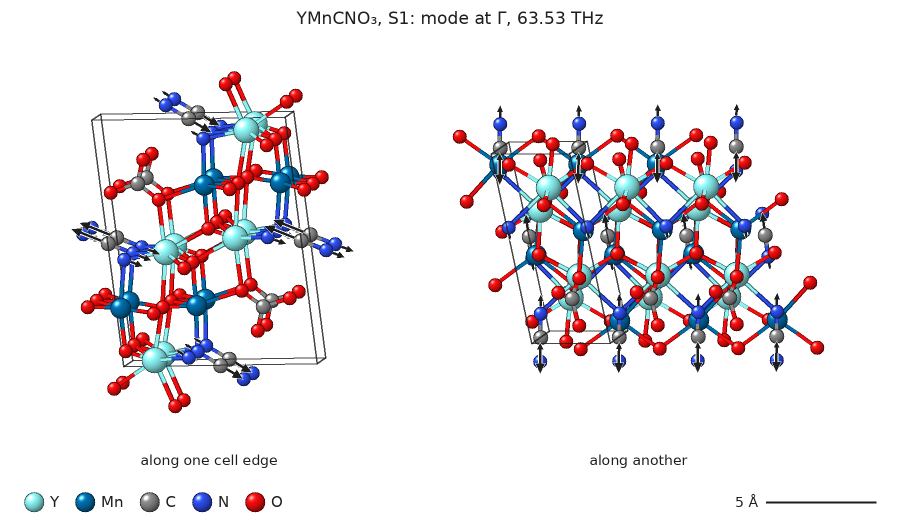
The highest mode at Γ, in S1: 63.53 THz (2119 cm⁻¹). By kinetic energy it is 71% C and 29% N. The arrows give the atoms' displacements, much enlarged and seen along two edges of the cell. Those under 15% of the largest are left out.

## S2, at +1.0 meV/atom

Harmonic phonons, in a supercell of 168 atoms: the mean frequency is 14.02 THz and the highest 63.82 THz.
This small supercell only interpolates most wave vectors, so imaginary modes in it are weak evidence of instability. They came out at q = (0, 0.5, 0.5), 0.98i THz (its cell is too large to follow).
On the mesh, 0.1% of the modes came out below 0.3i THz. Imaginary modes count as real in what follows.
The zero-point energy is 87.0 meV/atom. The vibrational free energy is 58.4 meV/atom at 300 K and -143.7 at 900 K, with entropies of 2.35 and 5.10 k per atom.

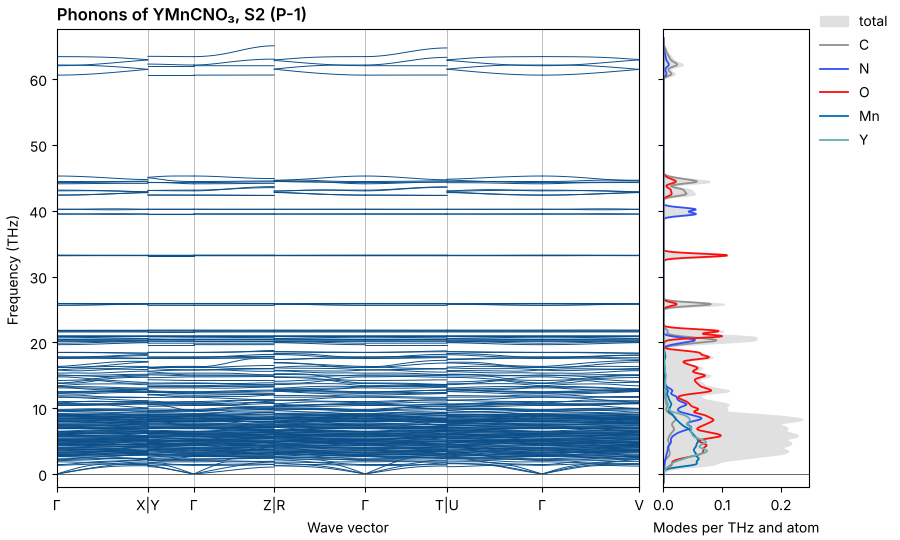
The phonon dispersion of S2, at +1.0 meV/atom, and its density of states by element, from finite displacements in a supercell of 896 atoms in the learned potential, with no splitting of longitudinal and transverse optical modes at Γ. No branch is imaginary. The search's smaller supercell had given 0.98i THz at q = (0, 0.5, 0.5), which this one doesn't bear out. The top tenth of the frequency range, which ends near 64.9 THz, is 71% C and 28% N by kinetic energy, and the lowest 15% of the modes are 37% Mn, 29% Y and 27% O.

## S3, at +1.4 meV/atom

Harmonic phonons, in a supercell of 112 atoms: the mean frequency is 13.98 THz and the highest 63.67 THz.
This small supercell only interpolates most wave vectors, so imaginary modes in it are weak evidence of instability. They came out at q = (0, 0.5, 0), 0.46i THz.
On the mesh, 0.1% of the modes came out below 0.3i THz. Imaginary modes count as real in what follows.
The zero-point energy is 86.8 meV/atom. The vibrational free energy is 57.2 meV/atom at 300 K and -147.2 at 900 K, with entropies of 2.39 and 5.14 k per atom.

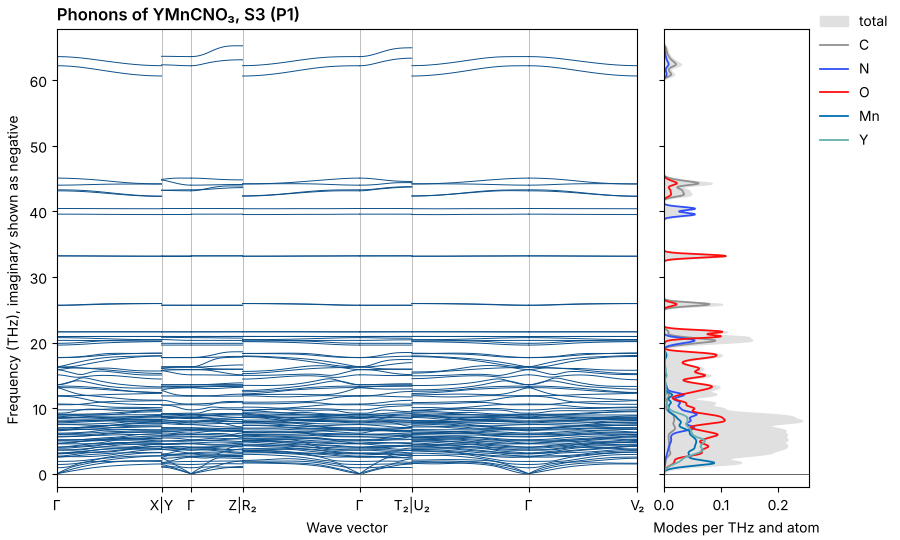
The phonon dispersion of S3, at +1.4 meV/atom, and its density of states by element, from finite displacements in a supercell of 1344 atoms in the learned potential, with no splitting of longitudinal and transverse optical modes at Γ. No branch is imaginary by more than 0.1i THz. The search's smaller supercell had given 0.46i THz at q = (0, 0.5, 0), which this one doesn't bear out. The top tenth of the frequency range, which ends near 65.2 THz, is 71% C and 28% N by kinetic energy, and the lowest 15% of the modes are 39% Mn, 28% Y and 26% O.
